# The statistical mechanics of ScTl8FeBr12Cl2

The nominal charges in ScTl8FeBr12Cl2 are Sc +3, Tl +1, Fe +3, Br -1 and Cl -1. This works out the orderings within each of its polymorphs, which polymorph is lowest at each temperature, and whether it would split into other compounds. These energies come from a learned interatomic potential, not from DFT, and are for static structures at zero pressure. Heights are in meV per atom above the lowest state that the search found. A structure is given by its space group, its conventional cell in Å and degrees, and one atom of each site, with its Wyckoff position and fractional coordinates. Wave vectors and meshes refer to the primitive cell that was calculated, which isn't always the one printed. An atom's neighbours are those within 1.2 times the distance of its nearest, with each distance scaled by the two atoms' covalent radii, and any within the sum of those radii.

## Exchanges

The energy in eV to exchange two atoms and relax, from the cheapest to the dearest exchange tried:
In S1, in a cell of 48 atoms: Cl with Br, 0.01 to 0.21; Sc with Fe, 0.16 to 0.17; Sc with Tl, 1.22 to 2.04; Fe with Tl, 0.66 to 1.43.
In S4, in a cell of 48 atoms: Cl with Br, 0.03 to 0.22; Sc with Fe, 0.13; Sc with Tl, 1.26 to 1.86; Fe with Tl, 0.68 to 1.28.
In S317, in a cell of 48 atoms: Cl with Br, 0.02 to 0.18; Sc with Fe, 0.12 to 0.15; Sc with Tl, 1.01 to 1.90; Fe with Tl, 0.67 to 1.06.
In S3454, in a cell of 48 atoms: Cl with Br, -0.29 to -0.02; Sc with Fe, -0.49 to -0.46; Sc with Tl, -4.31 to -1.58; Fe with Tl, -2.85 to -0.68.

## Framework F1

Framework F1 was taken from state S1. In its cell of 48 atoms, Cl and Br share sites and Sc and Fe share sites, which gives 122850 arrangements. With the shared sites taken as alike it has space group P21/m, and 4 symmetry operations map the cell on itself. 3680 distinct ones were relaxed. A lattice cluster expansion proposed most of them, by importance sampling, but every energy is the potential's own.

The lowest ordering of F1:
P21; a 7.046, b 15.778, c 13.327, α 90.0, β 90.5, γ 90.0
Sc 2a 0.198 0.475 0.751
Tl 2a 0.309 0.043 0.397
Tl 2a 0.749 0.055 0.954
Tl 2a 0.740 0.435 0.959
Tl 2a 0.310 0.442 0.400
Tl 2a 0.266 0.236 0.103
Tl 2a 0.044 0.245 0.548
Tl 2a 0.553 0.241 0.799
Tl 2a 0.756 0.246 0.266
Fe 2a 0.812 0.515 0.256
Br 2a 0.839 0.073 0.410
Br 2a 0.240 0.110 0.901
Br 2a 0.264 0.376 0.910
Br 2a 0.842 0.418 0.411
Br 2a 0.891 0.382 0.718
Br 2a 0.528 0.431 0.193
Br 2a 0.622 0.614 0.366
Br 2a 0.985 0.910 0.839
Br 2a 0.892 0.102 0.710
Br 2a 0.387 0.369 0.633
Br 2a 0.295 0.743 0.971
Br 2a 0.701 0.742 0.654
Cl 2a 0.476 0.557 0.808
Cl 2a 0.004 0.073 0.156
Sc has 6 Br/Cl at 2.45–2.66 Å; Tl has 7 or 8 Br/Cl at 3.14–3.78 Å (uncounted ones from 3.56); Fe has 6 Br at 2.53–2.59 Å.
Volume 30.87 Å³/atom. Energy 0.0 meV/atom.

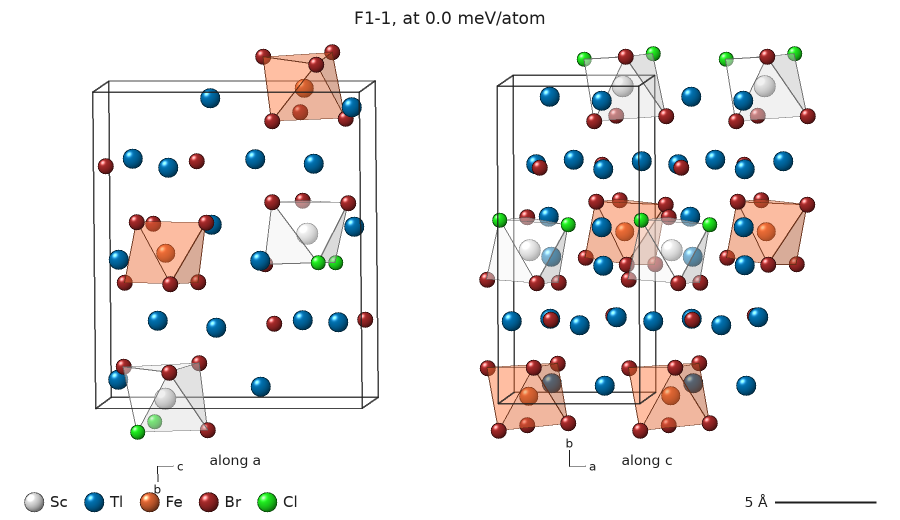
F1-1, at 0.0 meV/atom, seen along a (left) and along c (right), with its conventional cell outlined. Polyhedra are drawn round Sc and Fe, and the bonds of Tl are left out.

The special quasirandom structure of F1, relaxed:
P1; a 7.167, b 13.222, c 15.762, α 90.2, β 90.5, γ 90.9
Sc 0.197 0.744 0.985
Sc 0.800 0.254 0.481
Tl 0.699 0.606 0.461
Tl 0.266 0.040 0.448
Tl 0.265 0.044 0.067
Tl 0.698 0.601 0.059
Tl 0.304 0.393 0.955
Tl 0.746 0.958 0.946
Tl 0.723 0.955 0.563
Tl 0.291 0.402 0.551
Tl 0.733 0.903 0.259
Tl 0.949 0.455 0.257
Tl 0.280 0.102 0.755
Tl 0.043 0.545 0.754
Tl 0.448 0.202 0.254
Tl 0.245 0.732 0.265
Tl 0.557 0.796 0.756
Tl 0.768 0.265 0.755
Fe 0.812 0.254 0.028
Fe 0.194 0.744 0.528
Br 0.534 0.190 0.939
Br 0.986 0.844 0.426
Br 0.016 0.159 0.924
Br 0.749 0.098 0.122
Br 0.165 0.585 0.087
Br 0.844 0.409 0.931
Br 0.258 0.904 0.888
Br 0.264 0.901 0.623
Br 0.100 0.289 0.118
Br 0.485 0.811 0.075
Br 0.386 0.626 0.882
Br 0.903 0.717 0.619
Br 0.008 0.151 0.588
Br 0.102 0.283 0.388
Br 0.991 0.843 0.093
Br 0.620 0.365 0.125
Br 0.892 0.709 0.895
Br 0.516 0.195 0.575
Br 0.380 0.633 0.627
Br 0.607 0.374 0.380
Br 0.711 0.026 0.754
Br 0.291 0.347 0.753
Br 0.303 0.970 0.259
Br 0.700 0.658 0.260
Cl 0.454 0.798 0.446
Cl 0.141 0.600 0.440
Cl 0.724 0.103 0.392
Cl 0.850 0.404 0.575
Sc has 6 Br/Cl at 2.48–2.66 Å; Tl has 6 to 8 Br/Cl at 3.12–3.83 Å (uncounted ones from 3.63); Fe has 6 Br/Cl at 2.37–2.59 Å.
Volume 31.11 Å³/atom. Energy +7.1 meV/atom.

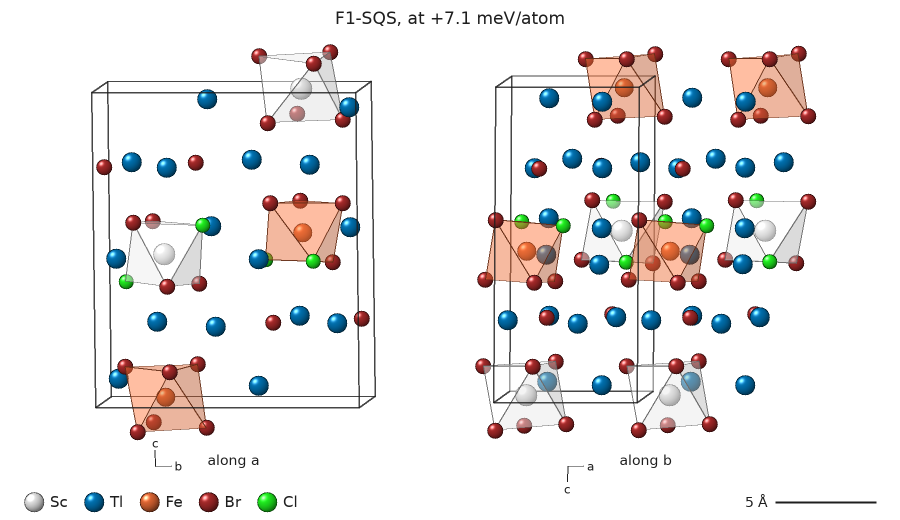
F1-SQS, at +7.1 meV/atom, seen along a (left) and along b (right), with its conventional cell outlined. Polyhedra are drawn round Sc and Fe, and the bonds of Tl are left out.

## Framework F2

Framework F2 was taken from state S4. In its cell of 48 atoms, Cl and Br share sites and Sc and Fe share sites, which gives 122850 arrangements. With the shared sites taken as alike it has space group C2/c, and 8 symmetry operations map the cell on itself. 1570 distinct ones were relaxed. A lattice cluster expansion proposed most of them, by importance sampling, but every energy is the potential's own.

The lowest ordering of F2:
P-1; a 9.206, b 11.988, c 14.326, α 70.6, β 89.9, γ 89.9
Sc 1c 0.000 0.500 0.000
Sc 1d 0.500 0.000 0.000
Tl 2i 0.247 0.262 0.747
Tl 2i 0.253 0.763 0.747
Tl 2i 0.769 0.494 0.751
Tl 2i 0.894 0.842 0.476
Tl 2i 0.110 0.843 0.978
Tl 2i 0.269 0.011 0.247
Tl 2i 0.391 0.344 0.975
Tl 2i 0.607 0.341 0.479
Fe 1g 0.000 0.500 0.500
Fe 1f 0.500 0.000 0.500
Br 2i 0.084 0.683 0.361
Br 2i 0.909 0.688 0.853
Br 2i 0.734 0.408 0.011
Br 2i 0.766 0.908 0.011
Br 2i 0.075 0.004 0.753
Br 2i 0.569 0.903 0.375
Br 2i 0.931 0.401 0.377
Br 2i 0.591 0.187 0.852
Br 2i 0.416 0.185 0.362
Br 2i 0.241 0.913 0.506
Br 2i 0.259 0.412 0.506
Br 2i 0.575 0.496 0.250
Cl 2i 0.065 0.398 0.883
Cl 2i 0.435 0.896 0.885
Sc has 6 Br/Cl at 2.45–2.67 Å; Tl has 7 or 8 Br/Cl at 3.16–3.78 Å (uncounted ones from 3.85); Fe has 6 Br at 2.51–2.60 Å.
Volume 31.07 Å³/atom. Energy +0.4 meV/atom.

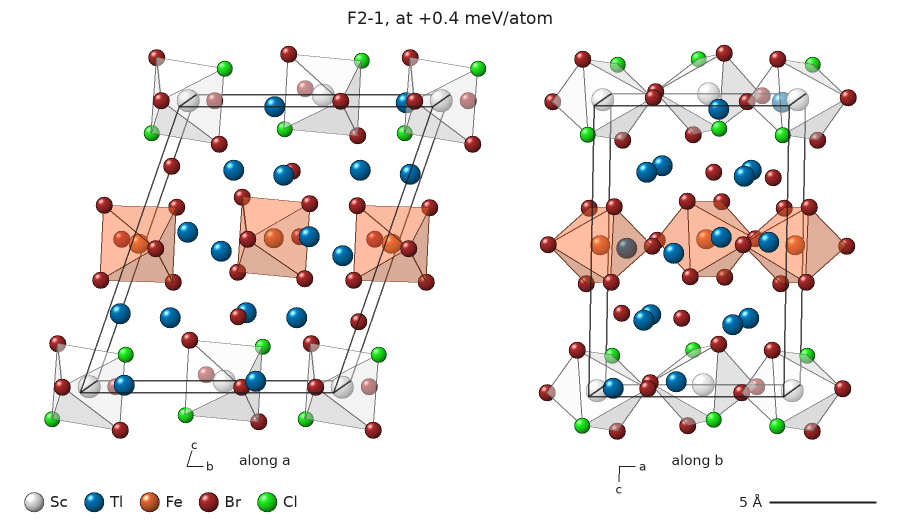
F2-1, at +0.4 meV/atom, seen along a (left) and along b (right), with its conventional cell outlined. Polyhedra are drawn round Sc and Fe, and the bonds of Tl are left out.

The special quasirandom structure of F2, relaxed:
P1; a 9.225, b 11.919, c 14.491, α 109.1, β 90.1, γ 90.4
Sc 0.000 0.500 0.000
Sc 0.507 0.000 0.502
Tl 0.749 0.249 0.249
Tl 0.752 0.755 0.253
Tl 0.235 0.503 0.254
Tl 0.771 0.507 0.746
Tl 0.098 0.843 0.527
Tl 0.892 0.853 0.023
Tl 0.895 0.157 0.475
Tl 0.101 0.150 0.975
Tl 0.252 0.747 0.748
Tl 0.253 0.247 0.748
Tl 0.727 0.016 0.757
Tl 0.269 0.994 0.246
Tl 0.606 0.341 0.027
Tl 0.394 0.345 0.524
Tl 0.397 0.658 0.974
Tl 0.611 0.656 0.475
Fe 0.505 0.003 0.001
Fe 0.002 0.502 0.502
Br 0.935 0.391 0.124
Br 0.570 0.899 0.121
Br 0.066 0.610 0.876
Br 0.430 0.104 0.880
Br 0.093 0.689 0.143
Br 0.262 0.407 0.989
Br 0.248 0.910 0.990
Br 0.738 0.594 0.012
Br 0.085 0.319 0.363
Br 0.907 0.313 0.855
Br 0.927 0.002 0.250
Br 0.069 0.991 0.753
Br 0.435 0.892 0.626
Br 0.069 0.398 0.622
Br 0.413 0.182 0.139
Br 0.744 0.412 0.493
Br 0.238 0.088 0.508
Br 0.261 0.590 0.508
Br 0.567 0.107 0.375
Br 0.934 0.603 0.379
Br 0.591 0.821 0.861
Br 0.412 0.810 0.357
Br 0.430 0.493 0.751
Br 0.576 0.499 0.251
Cl 0.929 0.671 0.630
Cl 0.743 0.089 0.011
Cl 0.583 0.178 0.635
Cl 0.753 0.914 0.491
Sc has 6 Br/Cl at 2.45–2.69 Å; Tl has 7 or 8 Br/Cl at 3.15–3.75 Å (uncounted ones from 3.65); Fe has 6 Br/Cl at 2.36–2.60 Å.
Volume 31.36 Å³/atom. Energy +7.9 meV/atom.

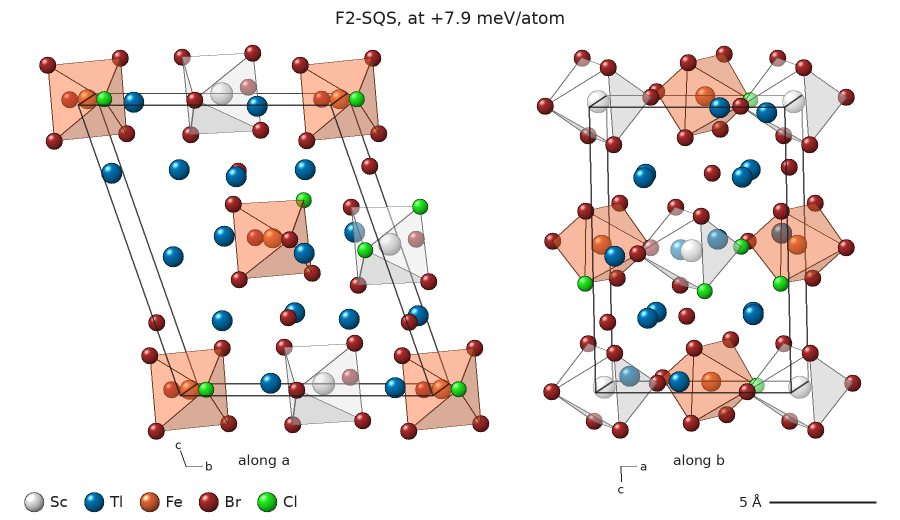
F2-SQS, at +7.9 meV/atom, seen along a (left) and along b (right), with its conventional cell outlined. Polyhedra are drawn round Sc and Fe, and the bonds of Tl are left out.

## Framework F3

Framework F3 was taken from state S317. In its cell of 48 atoms, Cl and Br share sites and Sc and Fe share sites, which gives 122850 arrangements. With the shared sites taken as alike it has space group P21/c, and 4 symmetry operations map the cell on itself. 1722 distinct ones were relaxed. A lattice cluster expansion proposed most of them, by importance sampling, but every energy is the potential's own.

The lowest ordering of F3:
P-1; a 7.681, b 13.442, c 15.660, α 69.3, β 89.3, γ 89.7
Sc 1b 0.000 0.000 0.500
Sc 1h 0.500 0.500 0.500
Tl 2i 0.440 0.164 0.723
Tl 2i 0.933 0.835 0.775
Tl 2i 0.494 0.820 0.563
Tl 2i 0.427 0.759 0.899
Tl 2i 0.906 0.539 0.697
Tl 2i 0.415 0.454 0.803
Tl 2i 0.924 0.242 0.601
Tl 2i 0.000 0.182 0.942
Fe 1d 0.500 0.000 0.000
Fe 1c 0.000 0.500 0.000
Br 2i 0.629 0.690 0.752
Br 2i 0.281 0.346 0.508
Br 2i 0.133 0.610 0.843
Br 2i 0.786 0.969 0.381
Br 2i 0.785 0.649 0.991
Br 2i 0.756 0.004 0.104
Br 2i 0.268 0.992 0.391
Br 2i 0.128 0.308 0.749
Br 2i 0.541 0.196 0.910
Br 2i 0.292 0.039 0.112
Br 2i 0.211 0.584 0.076
Br 2i 0.719 0.411 0.418
Cl 2i 0.374 0.609 0.351
Cl 2i 0.024 0.809 0.585
Sc has 6 Br/Cl at 2.45–2.68 Å; Tl has 6 to 8 Br/Cl at 3.05–3.67 Å (uncounted ones from 3.62); Fe has 6 Br at 2.52–2.59 Å.
Volume 31.51 Å³/atom. Energy +3.2 meV/atom.

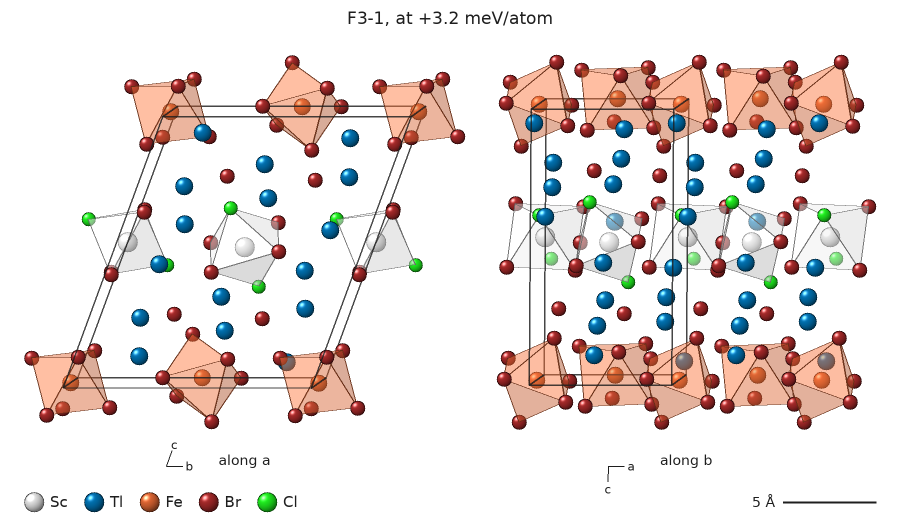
F3-1, at +3.2 meV/atom, seen along a (left) and along b (right), with its conventional cell outlined. Polyhedra are drawn round Sc and Fe, and the bonds of Tl are left out.

The special quasirandom structure of F3, relaxed:
P1; a 7.648, b 13.509, c 15.697, α 69.4, β 89.6, γ 89.4
Sc 0.002 0.000 0.500
Sc 0.993 0.507 0.996
Tl 0.442 0.162 0.724
Tl 0.926 0.837 0.781
Tl 0.562 0.835 0.277
Tl 0.074 0.165 0.220
Tl 0.501 0.816 0.561
Tl 0.428 0.756 0.904
Tl 0.503 0.186 0.438
Tl 0.576 0.238 0.099
Tl 0.914 0.542 0.698
Tl 0.404 0.461 0.802
Tl 0.097 0.462 0.304
Tl 0.588 0.546 0.200
Tl 0.932 0.247 0.599
Tl 0.005 0.180 0.942
Tl 0.078 0.754 0.399
Tl 0.994 0.818 0.055
Fe 0.501 0.504 0.496
Fe 0.507 0.996 0.998
Br 0.038 0.799 0.596
Br 0.966 0.202 0.405
Br 0.631 0.392 0.652
Br 0.629 0.690 0.754
Br 0.373 0.310 0.246
Br 0.289 0.355 0.507
Br 0.864 0.388 0.158
Br 0.789 0.962 0.385
Br 0.215 0.038 0.615
Br 0.219 0.352 0.005
Br 0.763 0.001 0.104
Br 0.269 0.992 0.392
Br 0.245 0.992 0.895
Br 0.735 0.009 0.608
Br 0.132 0.307 0.749
Br 0.877 0.692 0.250
Br 0.548 0.190 0.908
Br 0.460 0.803 0.092
Br 0.299 0.039 0.109
Br 0.718 0.649 0.491
Br 0.214 0.588 0.080
Br 0.715 0.419 0.420
Br 0.780 0.415 0.917
Br 0.289 0.585 0.577
Cl 0.379 0.608 0.353
Cl 0.123 0.615 0.848
Cl 0.782 0.648 0.992
Cl 0.696 0.951 0.898
Sc has 6 Br/Cl at 2.46–2.68 Å; Tl has 6 to 8 Br/Cl at 3.06–3.76 Å (uncounted ones from 3.57); Fe has 6 Br/Cl at 2.36–2.60 Å.
Volume 31.63 Å³/atom. Energy +7.4 meV/atom.

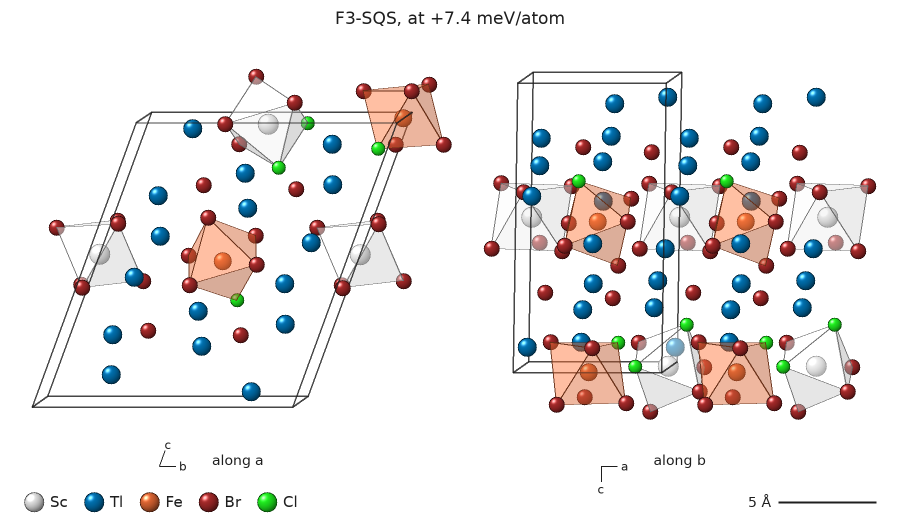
F3-SQS, at +7.4 meV/atom, seen along a (left) and along b (right), with its conventional cell outlined. Polyhedra are drawn round Sc and Fe, and the bonds of Tl are left out.

## Framework F4

Framework F4 was taken from state S3454. In its cell of 48 atoms, Sc and Fe share sites, which gives 6 arrangements. With the shared sites taken as alike it has space group P4mm, and 16 symmetry operations map the cell on itself. Symmetry leaves 2 distinct ones, and all were relaxed.

At 300 K, kT = 0.02585 eV. For F4, the 2 largest terms g exp(−ΔE/kT), with ΔE in eV for the cell of 48 atoms above its lowest ordering, and g the number of arrangements that an ordering stands for:
4 × exp(−0.0000/0.02585) = 4
2 × exp(−0.4553/0.02585) = 4.494e-08
Z = 4, so F = −kT ln Z = -0.0358 eV for the cell, or -0.75 meV/atom. The mean ΔE is 0.0000 eV, so S = ln Z + ⟨ΔE⟩/kT = 1.386 + 0.000 = 1.386 k for the cell, against ln 6 = 1.792 k for a random arrangement.

At 900 K, kT = 0.07756 eV. For F4, the 2 largest terms g exp(−ΔE/kT), with ΔE in eV for the cell of 48 atoms above its lowest ordering, and g the number of arrangements that an ordering stands for:
4 × exp(−0.0000/0.07756) = 4
2 × exp(−0.4553/0.07756) = 0.005644
Z = 4.006, so F = −kT ln Z = -0.1076 eV for the cell, or -2.24 meV/atom. The mean ΔE is 0.0006 eV, so S = ln Z + ⟨ΔE⟩/kT = 1.388 + 0.008 = 1.396 k for the cell, against ln 6 = 1.792 k for a random arrangement.

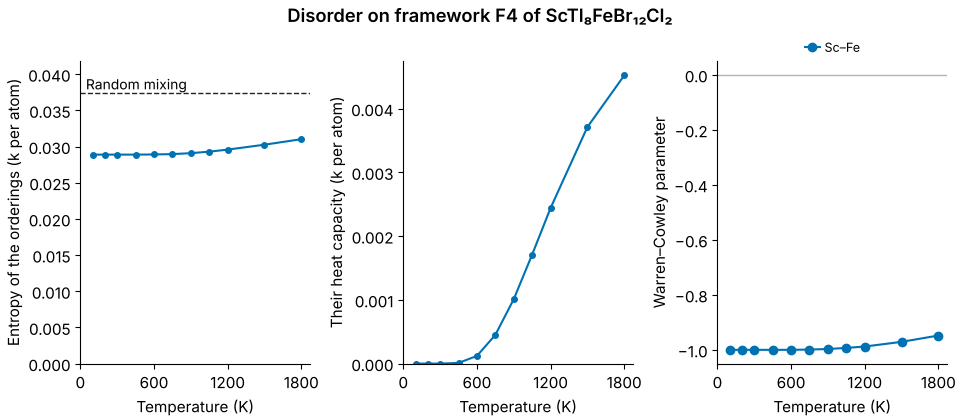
The orderings of framework F4 in equilibrium, without vibrations. Their entropy is 0.029 k per atom at 300 K and 0.029 at 900 K, against 0.037 for random mixing. A negative Warren–Cowley parameter means that unlike neighbours are commoner than by chance.

The special quasirandom structure of F4, relaxed:
P1; a 9.841, b 11.601, c 15.328, α 77.5, β 74.3, γ 68.0
Sc 0.316 0.465 0.823
Sc 0.035 0.870 0.638
Tl 0.609 0.004 0.988
Tl 0.598 0.000 0.248
Tl 0.128 0.502 0.568
Tl 0.111 0.843 0.906
Tl 0.027 0.743 0.374
Tl 0.526 0.661 0.046
Tl 0.804 0.653 0.835
Tl 0.538 0.750 0.540
Tl 0.069 0.521 0.144
Tl 0.150 0.210 0.469
Tl 0.568 0.020 0.667
Tl 0.688 0.377 0.928
Tl 0.539 0.291 0.325
Tl 0.867 0.270 0.120
Tl 0.175 0.154 0.837
Tl 0.721 0.295 0.658
Fe 0.754 0.491 0.366
Fe 0.213 0.960 0.191
Br 0.350 0.336 0.691
Br 0.234 0.752 0.508
Br 0.526 0.560 0.734
Br 0.541 0.452 0.471
Br 0.225 0.954 0.670
Br 0.852 0.487 0.504
Br 0.312 0.561 0.965
Br 0.530 0.271 0.125
Br 0.082 0.407 0.923
Br 0.772 0.700 0.310
Br 0.645 0.517 0.229
Br 0.473 0.874 0.877
Br 0.845 0.762 0.618
Br 0.517 0.034 0.465
Br 0.911 0.059 0.528
Br 0.933 0.030 0.258
Br 0.942 0.354 0.733
Br 0.253 0.020 0.322
Br 0.893 0.107 0.972
Br 0.220 0.464 0.339
Br 0.836 0.961 0.780
Br 0.224 0.123 0.069
Br 0.180 0.778 0.146
Br 0.854 0.727 0.014
Cl 0.129 0.662 0.752
Cl 0.473 0.849 0.161
Cl 0.506 0.270 0.872
Cl 0.943 0.321 0.319
Sc has 6 Br/Cl at 2.46–2.73 Å; Tl has 5 to 8 Br/Cl at 2.90–3.83 Å (uncounted ones from 3.55); Fe has 5 Br/Cl at 2.23–2.54 Å.
Volume 32.26 Å³/atom. Energy +52.3 meV/atom.

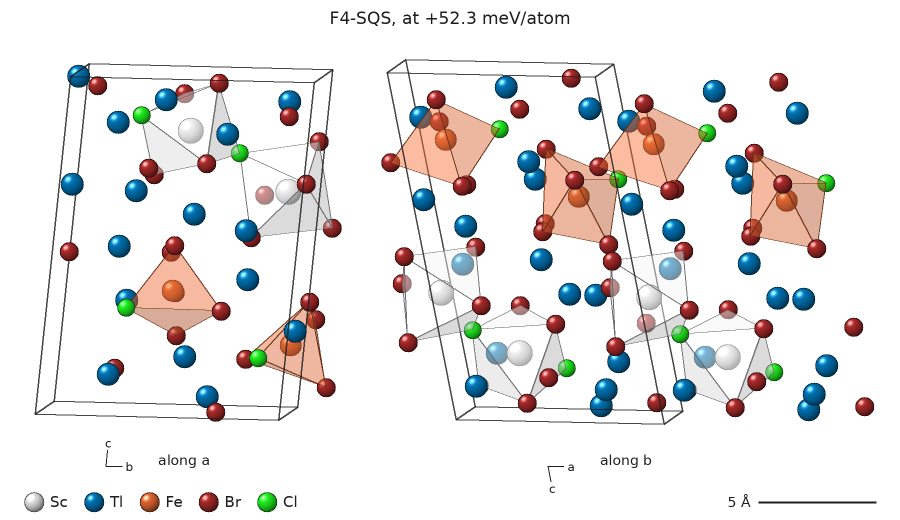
F4-SQS, at +52.3 meV/atom, seen along a (left) and along b (right), with its conventional cell outlined. Polyhedra are drawn round Sc and Fe, and the bonds of Tl are left out.

## Competing phases

204 phases of these elements were relaxed in the same potential. They are known or predicted structures, some with an element swapped. The lowest mixture of them with the composition ScTl8FeBr12Cl2, by shares of the atoms, with formation energies in eV per atom:
0.2500 of TlFeBr4 (Pnna), -0.7781
0.3333 of TlBr (Pm-3m), -0.8604
0.2778 of ScTl3Br6 (P42/m), -1.3284
0.1389 of ScTl3Cl6 (P42/m), -1.5738
The mixture's formation energy is -1.0689 and that of the lowest state of ScTl8FeBr12Cl2 is -1.0624 eV per atom, so the crystal lies 6.5 meV/atom above the mixture at 0 K, without zero-point energy. At 0 K in this potential, ScTl8FeBr12Cl2 is unstable against decomposition into TlFeBr4, TlBr, ScTl3Br6 and ScTl3Cl6. A competing phase that the list lacks would raise that height.

Other phases, with the space group that each started in, its formation energy in eV per atom and its height in meV per atom above that mixture's plane, which isn't unique, as the mixture has fewer phases than elements:
TlBr2 (Pnna) -0.684, 0
ScTlCl4 (Pbcn) -1.912, +1
ScCl3 (R-3) -2.336, +1
Tl2Br3 (C2/c) -0.753, +2
TlFeBr3 (Pnma) -0.866, +2
ScCl3 (C2/m) -2.335, +2
Tl6Fe3Br14 (P3) -0.816, +3
ScTl3Cl6 (P21/c) -1.570, +4
TlBr2 (R3c) -0.679, +5
Sc2Tl3Cl9 (R-3c) -1.787, +5
TlBr2 (I41/a) -0.678, +6
TlBr (Cmcm) -0.854, +6
Tl4Br7 (C2/c) -0.705, +11
Tl4Br7 (R-3m) -0.702, +14
TlFeCl3 (Pnma) -1.096, +16
ScTl3Br6 (P21/c) -1.310, +19
TlBr (Fm-3m) -0.840, +20
Tl3FeBr5 (I4/mcm) -0.844, +20
ScTl3Cl6 (P21/c) -1.553, +21
Tl4Br3Cl (P4/mmm) -0.889, +23
ScBrCl2 (C2/m) -2.211, +24
TlFeBr3 (P63cm) -0.843, +24
TlFeCl3 (P63/mmc) -1.080, +32
FeCl2 (R-3m) -1.110, +34
FeCl2 (P-3m1) -1.110, +35
Tl6Br5Cl (C2/m) -0.859, +36
TlFeCl4 (Pnna) -1.014, +37
FeBr2 (R-3m) -0.833, +39
FeBr2 (P-3m1) -0.833, +39
FeBr2 (C2/m) -0.833, +39
Tl3FeBr6 (Cmc21) -0.772, +39
Tl5Br4Cl (Immm) -0.862, +39
FeBr2 (Fd-3m) -0.832, +40
Tl6Fe3Cl14 (P3) -1.025, +43
Tl4Br3Cl (P2/c) -0.868, +44
ScBr2Cl (C2) -2.085, +48
Tl3Br2Cl (Immm) -0.877, +51
Tl5Br3Cl2 (C2/m) -0.887, +56
FeBr3 (R-3) -0.677, +60
FeBr3 (P312) -0.676, +61
ScBr3 (R-3) -1.967, +64
Tl2BrCl (R-3m) -0.899, +64
Tl3Fe2Cl8 (R-3m) -1.012, +65
TlBr3 (P21/c) -0.531, +65
ScBr3 (C2/m) -1.965, +65
Tl3FeCl5 (I4/mcm) -1.025, +66
Tl4BrCl3 (Pmmm) -0.947, +67
TlBr3 (C2/m) -0.527, +69
Tl5BrCl4 (Cmmm) -0.954, +70
Tl2FeCl4 (P21/m) -1.021, +78
Fe3Br8 (C2/m) -0.695, +79
TlBrCl (Fmm2) -0.741, +79
Tl3BrCl2 (Immm) -0.917, +80
TlFeCl3 (P-1) -1.032, +80
FeCl3 (R-3) -0.960, +83
FeCl3 (P3112) -0.960, +84
TlCl (Pm-3m) -0.981, +84
Tl2Cl3 (Pnma) -0.914, +86
Tl5Br2Cl3 (C2/m) -0.897, +86
Tl4BrCl3 (P2/c) -0.928, +86
Tl3FeCl6 (Cmc21) -0.970, +87
Tl5BrCl4 (R-3m) -0.935, +89
Tl5Br6 (C2/m) -0.722, +91
TlCl (Cmcm) -0.973, +92
Tl6BrCl5 (C2/m) -0.938, +92
Fe5Br12 (P1) -0.704, +105
TlCl (Fm-3m) -0.959, +106
TlFe2Br8 (C2/m) -0.616, +107
Tl2Fe2Cl7 (C2/m) -0.971, +108
FeBr3 (P21/c) -0.628, +109
Fe3Cl8 (C2/m) -0.962, +109
Tl5Br5Cl (C2/m) -0.739, +110
TlBr2Cl (Pnna) -0.584, +115
Tl5FeCl8 (F-43m) -0.943, +116
FeBr3 (P1) -0.621, +116
TlFe2Cl6 (C2/c) -0.963, +119
Tl5Cl9 (R-3c) -0.852, +121
TlCl2 (I41/a) -0.834, +122
FeBrCl2 (C2/c) -0.819, +123
TlCl2 (Pnna) -0.825, +132
FeCl3 (P-1) -0.908, +136
TlFeCl5 (P-1) -0.857, +150
FeCl2 (Ibam) -0.995, +150
ScBr4 (C2/m) -1.540, +151
TlBr4 (C2/m) -0.382, +161
TlBrCl2 (Cm) -0.635, +165
FeCl3 (P1) -0.876, +167
ScCl4 (C2/m) -1.845, +173
Tl3Cl7 (Pna21) -0.758, +178
TlFe2Cl8 (C2/m) -0.833, +187
Tl5Cl6 (C2/m) -0.845, +191
TlBr3Cl (P1) -0.425, +200
TlCl3 (C2/m) -0.693, +210
TlCl3 (P-1) -0.693, +210
TlBr5 (Cm) -0.262, +246
Sc3BrCl7 (Cm) -2.185, +260
FeBr4 (Pbca) -0.394, +262
Sc3Br7Cl (Cm) -1.924, +298
ScCl5 (Pm) -1.505, +300
Br2 (Cmce) 0.000, +332
TlCl4 (C2/m) -0.526, +344
TlBrCl4 (C2/c) -0.403, +378
Br7Cl (Cm) 0.001, +383
Br2 (Fddd) 0.056, +387
Br13Cl3 (Cm) 0.001, +409
Br3Cl (P-1) 0.011, +444
TlCl5 (Pm) -0.404, +444
FeCl4 (Cmmm) -0.526, +457
TlBr2Cl5 (P1) -0.262, +457
Br7Cl3 (Pm) 0.047, +501
Br2Cl (P-1) 0.037, +505
Br3Cl2 (P1) 0.025, +520
Br13Cl7 (Pm) 0.047, +522
Fe2Cl13 (P-1) -0.377, +525
BrCl (Cmc21) -0.007, +529
Br5Cl3 (Pm) 0.046, +531
BrCl (P21/c) 0.000, +536
Br2 (Immm) 0.234, +566
BrCl (Cmcm) 0.045, +581
BrCl2 (C2/m) 0.027, +631
BrCl3 (Cmc21) 0.016, +654
BrCl5 (P1) 0.024, +696
FeCl8 (Immm) -0.179, +696
Cl2 (Cmce) 0.000, +740
BrCl4 (P1) 0.108, +766
Cl2 (P42/ncm) 0.080, +821
ScCl2 (R3m) -2.034, +836
ScBr2 (R3m) -1.719, +878
Br2 (Pm-3m) 0.758, +1089
Sc7FeCl12 (R-3) -1.907, +1130
Sc7FeBr12 (R-3) -1.627, +1164
Sc7Cl12 (R-3) -1.923, +1171
Sc7Br12 (R-3) -1.609, +1227
Sc5Cl8 (C2/m) -1.936, +1261
Sc5Br8 (C2/m) -1.629, +1317
Tl (P63/mmc) 0.000, +1389
Tl (Im-3m) 0.000, +1389
Sc2Cl3 (C2/m) -1.905, +1390
Tl (Fm-3m) 0.002, +1392
Tl (P63/mmc) 0.003, +1392
Sc2BrCl2 (C2/m) -1.812, +1401
Sc2Br2Cl (C2/m) -1.711, +1420
Sc2Br3 (C2/m) -1.612, +1438
Sc7Cl10 (C2/m) -1.859, +1511
Sc7Br10 (C2/m) -1.560, +1570
Sc4FeCl5 (P42/nnm) -1.657, +1759
Sc4FeBr5 (P42/nnm) -1.412, +1800
Fe (Im-3m) 0.000, +1953
Fe (I4/mmm) 0.000, +1953
Fe (Fmmm) 0.000, +1953
Fe (Fm-3m) 0.152, +2106
Sc4FeCl4 (C2/c) -1.468, +2246
ScFe12 (I4/mmm) 0.028, +2379
ScCl (R-3m) -1.549, +2384
ScBr (R-3m) -1.286, +2444
Sc3Fe29 (C2/m) 0.024, +2462
Sc2Fe17 (P63/mmc) 0.018, +2516
Sc2Fe17 (R-3m) 0.020, +2518
ScTl3 (Pm-3m) -0.192, +2632
ScFe5 (F-43m) -0.050, +2766
Sc6Fe23 (Fm-3m) -0.095, +2929
ScTl2 (Cmmm) -0.272, +3030
Sc2Fe7 (P63/mmc) -0.073, +3030
ScFe3 (R-3m) -0.110, +3137
ScFe3 (P63/mmc) -0.109, +3138
Sc3Tl5 (Cmmm) -0.288, +3253
Sc3Tl5 (Pnma) -0.278, +3263
Sc2Tl3 (Fdd2) -0.296, +3389
ScFe2 (Fd-3m) -0.207, +3471
ScFe2 (P63/mmc) -0.199, +3478
ScFe2 (P63/mmc) -0.190, +3488
Sc3Tl4 (R-3) -0.310, +3539
Sc4Tl5 (P63/mcm) -0.310, +3629
Sc5Tl6 (Immm) -0.316, +3681
ScTl (P4/mmm) -0.389, +3869
ScTl (Pm-3m) -0.370, +3888
ScTl (Cmcm) -0.344, +3915
Sc5Tl4 (P63/mcm) -0.402, +4175
Sc3Tl2 (I4/mcm) -0.411, +4421
Sc5Tl3 (P63/mcm) -0.407, +4568
Sc2Tl (P63/mmc) -0.378, +4836
Sc7Tl3 (Immm) -0.318, +5088
Sc6TlFe2 (Immm) -0.188, +5152
Sc5Tl2 (R-3m) -0.271, +5216
Sc2Fe (I4/mmm) -0.080, +5322
Sc3Tl (P63/mmc) -0.272, +5421
Sc3Tl (Pm-3m) -0.256, +5437
Sc3Fe (Pnma) -0.047, +5787
Sc5Fe (C2/m) -0.006, +6259
Sc13Tl2 (P-1) -0.100, +6262
Sc8Tl (I4/mmm) -0.071, +6418
Sc (P63/mmc) 0.000, +7127
Sc (Fm-3m) 0.056, +7184
Sc (Im-3m) 0.091, +7218

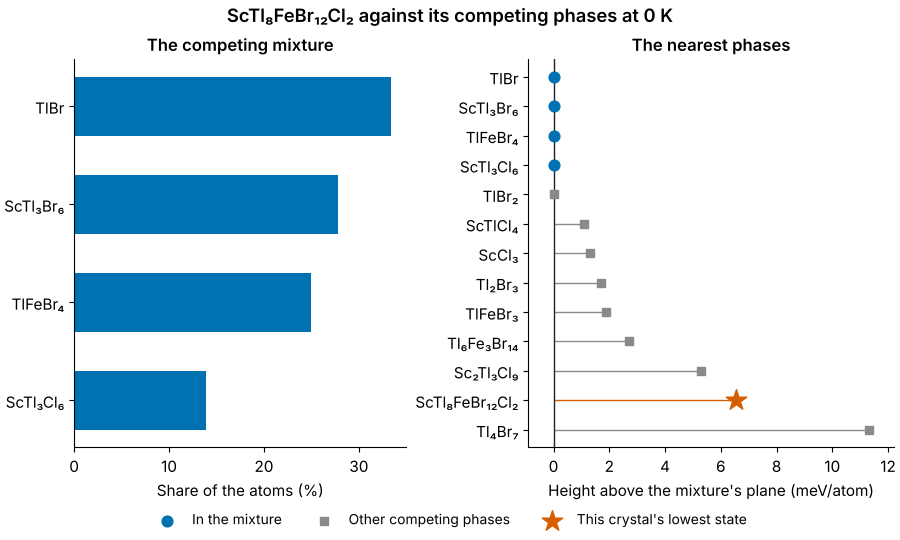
At 0 K the lowest state of ScTl8FeBr12Cl2 lies 6.5 meV/atom above the lowest mixture of the competing phases that were tried, which by shares of the atoms is 33% TlBr, 28% ScTl3Br6, 25% TlFeBr4 and 14% ScTl3Cl6. On the right, the lowest form of each nearby phase is set against a plane through the mixture's energies. With fewer phases than elements that plane isn't unique, so the other phases' heights depend on its choice.

## The polymorphs against temperature

A polymorph is one ordered structure, or one framework with all its orderings, and states of nearly the same structure count as one. Its free energy is its static energy, with the free energy of its own orderings if it has any, plus harmonic vibrations, which for a framework are interpolated between those of up to three orderings. The symmetry copies of a framework's lowest ordering don't count as entropy in it. Polymorphs don't mix: at each temperature the crystal takes the one of lowest free energy. The harmonic estimate flatters floppy frameworks, above all when hot, and knows nothing of melting. Orderings are worked out for only a few frameworks at most, so any other polymorph has no entropy of mixing, and its free energy is an upper bound.

In this potential, at 100, 200, 300, 450 and 600 K ScTl8FeBr12Cl2 is unstable, and would split into ScTl3Br6, ScTl3Cl6, TlBr and TlFeBr4; at 750 and 900 K it is unstable, and would split into ScTl3Br6, ScTl3Cl6, Tl3FeBr5, TlBr and Br2 gas. The products are the lowest mixture of the competing phases at each temperature, as ordered harmonic solids or ideal gases at 1 bar. There are no liquids, so a temperature at which a gas appears is rough. They form no solid solutions, which flatters a hot crystal. Nothing here says how fast it would split. Among the products at 0 K, ScTl3Br6 and ScTl3Cl6 came from a known structure with an element swapped. ScTl3Br6 and ScTl3Cl6 had over 1% of imaginary modes in a small supercell, which were counted as real, so the products' free energy is rough.

